# Polymorphs under pressure: BaSr2Br3Cl3, polymorph F1

DFT here is VASP in r²SCAN+rVV10.

The nominal charges in BaSr2Br3Cl3 are Ba +2, Sr +2, Br -1 and Cl -1.

## The polymorphs of BaSr2Br3Cl3 under pressure

Pressure favours the denser polymorph, since its free energy rises at a rate equal to its volume. All are counted from F1, which has the lowest free energy at 300 K among those calculated in DFT, though it need not have the lowest static energy. To first order, one that lies ΔF above it and differs in volume by ΔV overtakes it at P = −ΔF/ΔV, where one GPa times one Å³ is 6.2415 meV. The static energy ΔE gives a second estimate, without vibrations or the orderings' entropy.

No new runs are needed for this. A static energy is that of the polymorph's lowest state, as it was relaxed for the ranking in r²SCAN+rVV10, with no spin–orbit coupling, and a volume is the mean over its states by their shares at 300 K. The free energies are those of the polymorphs' ranking, which adds the learned potential's harmonic vibrations and the orderings' entropy to DFT's energies. A relaxation settles a volume only roughly, so a ΔV within a chosen 0.5%, here 0.142 Å³/atom, is taken to leave the crossing unresolved.

| polymorph | volume (Å³/atom) | ΔV (Å³/atom) | ΔF at 300 K (meV/atom) | static ΔE (meV/atom) | crossing at 300 K (GPa) | static crossing (GPa) |
| --- | --- | --- | --- | --- | --- | --- |
| F1 | 28.379 | 0.000 | 0.00 | 0.00 | — | — |
| F2 | 28.324 | -0.055 | +7.67 | +3.54 | unresolved | unresolved |
| F3 | 28.145 | -0.234 | +8.72 | +4.82 | 5.97 | 3.30 |
| F4 | 28.577 | +0.198 | +14.96 | +14.47 | none | none |
| S1433 | 29.480 | +1.101 | +38.97 | +35.18 | none | none |
| S1468 | 30.475 | +2.096 | +44.15 | +41.25 | none | none |
| S1540 | 29.255 | +0.876 | +45.39 | +40.90 | none | none |

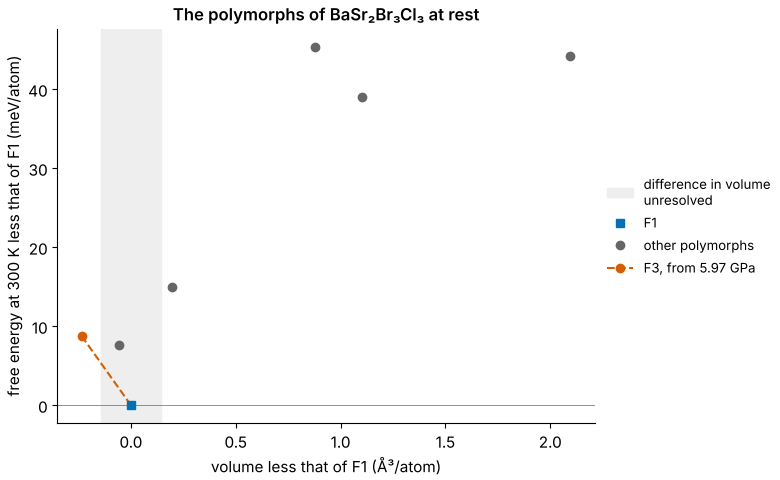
Each polymorph's free energy at 300 K against its static volume, both counted from those of F1. Pressure favours the points to the left. A dashed line leads to each polymorph that takes over, and its steepness is proportional to the pressure at which it does.

First order neglects that two polymorphs may compress differently, so it holds only at a pressure that is small beside the bulk modulus. That of F1's main ordering is 38.9 GPa, and the order is followed to a fifth of it, 7.8 GPa. At 300 K, F3 takes over from F1 at 8.72/(0.234 × 6.2415) = 5.97 GPa. Moving their difference in volume by 0.142 either way makes that 3.72 to above 7.8 GPa, and each meV per atom of error in their free energies moves it by 0.68 GPa.

warning: A takeover at over about a twelfth of the bulk modulus can be far off in first order, or not happen at all. The less dense polymorph is often the softer, so the difference in volume shrinks under pressure, which no range here covers.

### How far to trust it

The thermal terms are the learned potential's and harmonic, which is poor for a polymorph with soft modes, and nothing here measures their error. The volumes are static ones at rest, so thermal expansion is left out. Only polymorphs that were calculated in DFT are compared, so a denser one that is high at rest would be missed, and so would decomposition into other compounds.
